# The statistical mechanics of YbVPSe2NO13

The nominal charges in YbVPSe2NO13 are Yb +3, V +5, P +5, Se +4, N +5 and O -2. This works out the orderings within each of its polymorphs, which polymorph is lowest at each temperature, and whether it would split into other compounds. These energies come from a learned interatomic potential, not from DFT, and are for static structures at zero pressure. Heights are in meV per atom above the lowest state that the search found. A structure is given by its space group, its conventional cell in Å and degrees, and one atom of each site, with its Wyckoff position and fractional coordinates. Wave vectors and meshes refer to the primitive cell that was calculated, which isn't always the one printed. An atom's neighbours are those within 1.2 times the distance of its nearest, with each distance scaled by the two atoms' covalent radii, and any within the sum of those radii.

## Exchanges

The energy in eV to exchange two atoms and relax, from the cheapest to the dearest exchange tried:
In S1, in a cell of 38 atoms: N with P, 1.73 to 2.98; N with V, 1.65 to 2.36; N with Se, 1.51 to 2.96; P with V, 1.01 to 1.67; P with Se, 4.31 to 5.06; V with Se, 1.04 to 1.97; V with Yb, 1.64 to 3.32; Se with Yb, 2.67 to 4.13.
In S3, in a cell of 38 atoms: N with P, 3.73 to 3.83; N with V, 5.42; N with Se, 1.80 to 2.53; P with V, 1.73 to 2.18; P with Se, 4.58 to 5.11; P with Yb, 2.54 to 8.83; V with Se, 1.50 to 2.07; V with Yb, 1.28 to 3.77; Se with Yb, 1.87 to 3.91.
In S5, in a cell of 38 atoms: N with P, 2.05 to 2.57; N with V, 3.47; N with Se, 1.53 to 3.87; P with V, 2.10 to 3.26; P with Se, 3.90 to 4.67; P with Yb, 3.99 to 5.65; V with Se, 1.00 to 2.91; V with Yb, 1.31 to 3.54; Se with Yb, 1.98 to 4.43.
In S2807, in a cell of 57 atoms: N with P, 0.37 to 4.26; N with V, 0.17 to 3.60; N with Se, 0.35 to 4.27; N with Yb, 1.56 to 7.01; P with V, -1.07 to -0.14; P with Se, -1.03 to 5.32; P with Yb, 0.19 to 9.04; V with Se, -0.55 to 2.27; V with Yb, 0.23 to 5.91; Se with Yb, -0.54 to 5.78.

## Framework F1

Framework F1 was taken from state S1. In its cell of 38 atoms, N, P and V share sites, which gives 90 arrangements. With the shared sites taken as alike it has space group P1, and 2 symmetry operations map the cell on itself. Symmetry leaves 48 distinct ones, and all were relaxed. In 17 the atoms left the framework as they relaxed.

At 300 K, kT = 0.02585 eV. For F1, the 10 largest terms g exp(−ΔE/kT), with ΔE in eV for the cell of 38 atoms above its lowest ordering, and g the number of arrangements that an ordering stands for:
1 × exp(−0.0000/0.02585) = 1
2 × exp(−1.0429/0.02585) = 6.047e-18
2 × exp(−1.7542/0.02585) = 6.8e-30
1 × exp(−1.8504/0.02585) = 8.201e-32
2 × exp(−2.1862/0.02585) = 3.752e-37
2 × exp(−2.3093/0.02585) = 3.215e-39
2 × exp(−2.4240/0.02585) = 3.801e-41
2 × exp(−2.6850/0.02585) = 1.569e-45
2 × exp(−2.7495/0.02585) = 1.293e-46
2 × exp(−2.7932/0.02585) = 2.385e-47
The other 33 orderings add 0.
Z = 1, so F = −kT ln Z = 0.0000 eV for the cell, or 0.00 meV/atom. The mean ΔE is 0.0000 eV, so S = ln Z + ⟨ΔE⟩/kT = 0.000 + 0.000 = 0.000 k for the cell, against ln 90 = 4.500 k for a random arrangement.

At 900 K, kT = 0.07756 eV. For F1, the 10 largest terms g exp(−ΔE/kT), with ΔE in eV for the cell of 38 atoms above its lowest ordering, and g the number of arrangements that an ordering stands for:
1 × exp(−0.0000/0.07756) = 1
2 × exp(−1.0429/0.07756) = 2.892e-06
2 × exp(−1.7542/0.07756) = 3.007e-10
1 × exp(−1.8504/0.07756) = 4.345e-11
2 × exp(−2.1862/0.07756) = 1.145e-12
2 × exp(−2.3093/0.07756) = 2.343e-13
2 × exp(−2.4240/0.07756) = 5.337e-14
2 × exp(−2.6850/0.07756) = 1.845e-15
2 × exp(−2.7495/0.07756) = 8.027e-16
2 × exp(−2.7932/0.07756) = 4.569e-16
The other 33 orderings add 4.441e-16.
Z = 1, so F = −kT ln Z = 0.0000 eV for the cell, or 0.00 meV/atom. The mean ΔE is 0.0000 eV, so S = ln Z + ⟨ΔE⟩/kT = 0.000 + 0.000 = 0.000 k for the cell, against ln 90 = 4.500 k for a random arrangement.

For F1 against temperature: the mean energy and the free energy of the arrangements (meV/atom above the lowest state, without vibrations), their entropy and heat capacity (k per atom), the lowest ordering's share, and the Warren–Cowley parameters of nearest shared sites (N-P, N-V, P-V), which are negative where unlike neighbours are commoner than by chance. Where the atoms' sizes differ much, that shell can miss the longer bonds, and since the parameters are normalised by the overall composition they can then pass their usual bounds. An ordering's symmetry copies count as arrangements here. A random arrangement's entropy is 0.118 k per atom.
100 K: E 0.0, F 0.0, S 0.000, C 0.000, lowest 100%, α 1.00 -0.50 -2.00
200 K: E 0.0, F 0.0, S 0.000, C 0.000, lowest 100%, α 1.00 -0.50 -2.00
300 K: E 0.0, F 0.0, S 0.000, C 0.000, lowest 100%, α 1.00 -0.50 -2.00
450 K: E 0.0, F 0.0, S 0.000, C 0.000, lowest 100%, α 1.00 -0.50 -2.00
600 K: E 0.0, F 0.0, S 0.000, C 0.000, lowest 100%, α 1.00 -0.50 -2.00
750 K: E 0.0, F 0.0, S 0.000, C 0.000, lowest 100%, α 1.00 -0.50 -2.00
900 K: E 0.0, F 0.0, S 0.000, C 0.000, lowest 100%, α 1.00 -0.50 -2.00
1050 K: E 0.0, F 0.0, S 0.000, C 0.000, lowest 100%, α 1.00 -0.50 -2.00
1200 K: E 0.0, F 0.0, S 0.000, C 0.000, lowest 100%, α 1.00 -0.50 -2.00
1500 K: E 0.0, F 0.0, S 0.000, C 0.001, lowest 100%, α 1.00 -0.50 -2.00
1800 K: E +0.1, F 0.0, S 0.001, C 0.003, lowest 100%, α 1.00 -0.50 -2.00

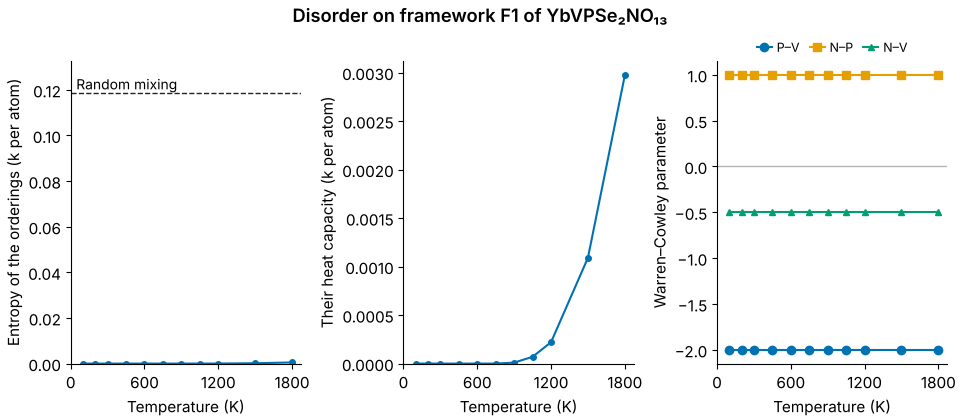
The orderings of framework F1 in equilibrium, without vibrations. Their entropy is 0.000 k per atom at 300 K and 0.000 at 900 K, against 0.118 for random mixing. A negative Warren–Cowley parameter means that unlike neighbours are commoner than by chance.

The lowest ordering of F1:
P1; a 5.117, b 7.033, c 7.757, α 90.3, β 106.8, γ 101.2
Yb 0.548 0.379 0.056
V 0.815 0.879 0.479
P 0.141 0.268 0.349
Se 0.881 0.048 0.874
Se 0.620 0.475 0.624
N 0.447 0.749 0.156
O 0.748 0.043 0.628
O 0.641 0.543 0.831
O 0.283 0.645 0.027
O 0.073 0.802 0.602
O 0.947 0.396 0.258
O 0.981 0.059 0.345
O 0.391 0.281 0.281
O 0.536 0.671 0.510
O 0.270 0.339 0.560
O 0.618 0.115 0.924
O 0.112 0.253 0.901
O 0.690 0.705 0.223
O 0.398 0.888 0.229
Yb has 7 O at 2.17–2.50 Å; V has 4 O at 1.58–1.90 Å; P has 4 O at 1.50–1.61 Å; Se has 3 O at 1.64–1.83 Å; N has 3 O at 1.22–1.30 Å.
Volume 13.77 Å³/atom. Energy 0.0 meV/atom.

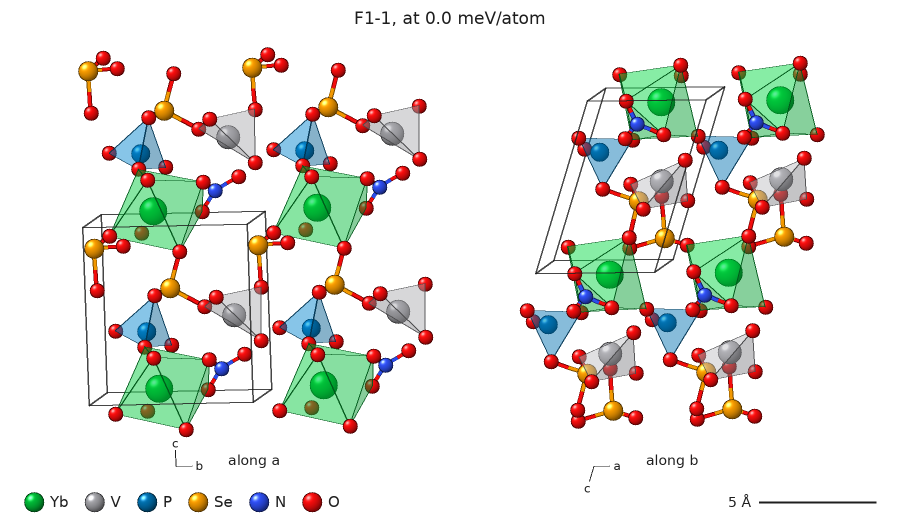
F1-1, at 0.0 meV/atom, seen along a (left) and along b (right), with its conventional cell outlined. Polyhedra are drawn round Yb, V and P.

The special quasirandom structure of F1, relaxed:
P1; a 7.688, b 8.137, c 9.708, α 99.9, β 100.9, γ 101.2
Yb 0.615 0.095 0.969
Yb 0.065 0.057 0.461
V 0.391 0.475 0.237
V 0.472 0.355 0.701
P 0.967 0.345 0.247
P 0.907 0.077 0.714
Se 0.004 0.921 0.064
Se 0.806 0.639 0.275
Se 0.452 0.841 0.469
Se 0.353 0.709 0.726
N 0.456 0.152 0.219
N 0.991 0.619 0.879
O 0.000 0.681 0.023
O 0.852 0.802 0.411
O 0.512 0.022 0.181
O 0.943 0.705 0.796
O 0.504 0.234 0.828
O 0.641 0.381 0.627
O 0.812 0.312 0.118
O 0.633 0.506 0.323
O 0.979 0.535 0.336
O 0.092 0.934 0.236
O 0.273 0.903 0.502
O 0.429 0.244 0.122
O 0.429 0.200 0.336
O 0.355 0.628 0.384
O 0.389 0.867 0.864
O 0.084 0.033 0.713
O 0.405 0.576 0.114
O 0.943 0.223 0.343
O 0.149 0.354 0.200
O 0.274 0.279 0.572
O 0.038 0.485 0.854
O 0.467 0.579 0.799
O 0.535 0.799 0.638
O 0.787 0.914 0.054
O 0.812 0.099 0.574
O 0.833 0.094 0.843
Yb has 6 or 7 O at 2.09–2.47 Å (uncounted ones from 2.56); V has 4 or 5 O at 1.57–2.12 Å, not counting any longer bonds; P has 3 or 4 O at 1.47–1.61 Å; Se has 3 O at 1.63–1.92 Å; N has 3 O at 1.20–1.38 Å.
Volume 15.03 Å³/atom. Energy +90.1 meV/atom.

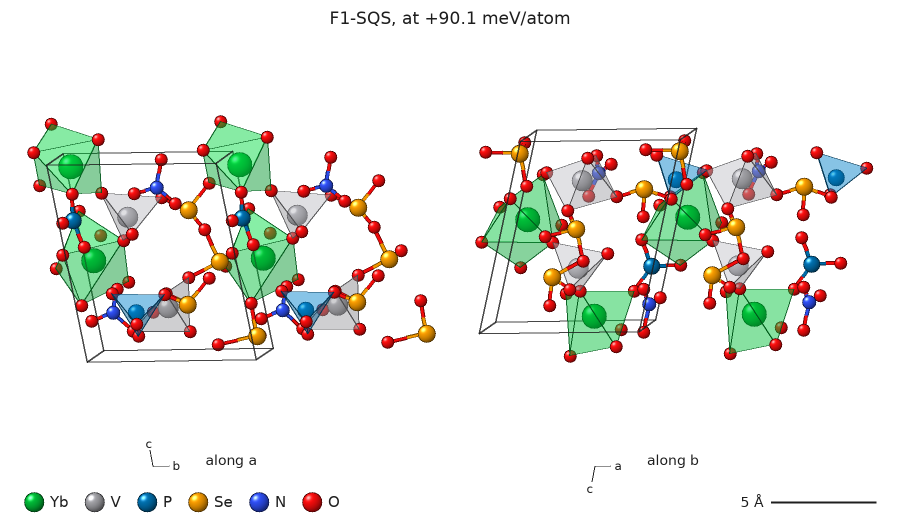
F1-SQS, at +90.1 meV/atom, seen along a (left) and along b (right), with its conventional cell outlined. Polyhedra are drawn round Yb, V and P where four to nine neighbours enclose it.

## Framework F2

Framework F2 was taken from state S3. In its cell of 38 atoms, N, P and V share sites, which gives 90 arrangements. With the shared sites taken as alike it has space group P1, and 2 symmetry operations map the cell on itself. Symmetry leaves 48 distinct ones, and all were relaxed. In 29 the atoms left the framework as they relaxed.

At 300 K, kT = 0.02585 eV. For F2, the 10 largest terms g exp(−ΔE/kT), with ΔE in eV for the cell of 38 atoms above its lowest ordering, and g the number of arrangements that an ordering stands for:
1 × exp(−0.0000/0.02585) = 1
2 × exp(−1.6895/0.02585) = 8.299e-29
2 × exp(−1.9933/0.02585) = 6.535e-34
2 × exp(−2.1283/0.02585) = 3.524e-36
2 × exp(−2.1591/0.02585) = 1.07e-36
2 × exp(−2.1833/0.02585) = 4.201e-37
2 × exp(−2.6520/0.02585) = 5.611e-45
2 × exp(−2.6546/0.02585) = 5.07e-45
2 × exp(−2.6554/0.02585) = 4.916e-45
2 × exp(−2.6627/0.02585) = 3.713e-45
The other 38 orderings add 0.
Z = 1, so F = −kT ln Z = 0.0000 eV for the cell, or 0.00 meV/atom. The mean ΔE is 0.0000 eV, so S = ln Z + ⟨ΔE⟩/kT = 0.000 + 0.000 = 0.000 k for the cell, against ln 90 = 4.500 k for a random arrangement.

At 900 K, kT = 0.07756 eV. For F2, the 10 largest terms g exp(−ΔE/kT), with ΔE in eV for the cell of 38 atoms above its lowest ordering, and g the number of arrangements that an ordering stands for:
1 × exp(−0.0000/0.07756) = 1
2 × exp(−1.6895/0.07756) = 6.924e-10
2 × exp(−1.9933/0.07756) = 1.378e-11
2 × exp(−2.1283/0.07756) = 2.416e-12
2 × exp(−2.1591/0.07756) = 1.624e-12
2 × exp(−2.1833/0.07756) = 1.189e-12
2 × exp(−2.6520/0.07756) = 2.821e-15
2 × exp(−2.6546/0.07756) = 2.727e-15
2 × exp(−2.6554/0.07756) = 2.699e-15
2 × exp(−2.6627/0.07756) = 2.458e-15
The other 38 orderings add 2.22e-15.
Z = 1, so F = −kT ln Z = 0.0000 eV for the cell, or 0.00 meV/atom. The mean ΔE is 0.0000 eV, so S = ln Z + ⟨ΔE⟩/kT = 0.000 + 0.000 = 0.000 k for the cell, against ln 90 = 4.500 k for a random arrangement.

For F2 against temperature: the mean energy and the free energy of the arrangements (meV/atom above the lowest state, without vibrations), their entropy and heat capacity (k per atom), the lowest ordering's share, and the Warren–Cowley parameters of nearest shared sites (N-P, N-V, P-V), which are negative where unlike neighbours are commoner than by chance. Where the atoms' sizes differ much, that shell can miss the longer bonds, and since the parameters are normalised by the overall composition they can then pass their usual bounds. An ordering's symmetry copies count as arrangements here. A random arrangement's entropy is 0.118 k per atom.
100 K: E +2.2, F +2.2, S 0.000, C 0.000, lowest 100%, α 1.00 1.00 -3.50
200 K: E +2.2, F +2.2, S 0.000, C 0.000, lowest 100%, α 1.00 1.00 -3.50
300 K: E +2.2, F +2.2, S 0.000, C 0.000, lowest 100%, α 1.00 1.00 -3.50
450 K: E +2.2, F +2.2, S 0.000, C 0.000, lowest 100%, α 1.00 1.00 -3.50
600 K: E +2.2, F +2.2, S 0.000, C 0.000, lowest 100%, α 1.00 1.00 -3.50
750 K: E +2.2, F +2.2, S 0.000, C 0.000, lowest 100%, α 1.00 1.00 -3.50
900 K: E +2.2, F +2.2, S 0.000, C 0.000, lowest 100%, α 1.00 1.00 -3.50
1050 K: E +2.2, F +2.2, S 0.000, C 0.000, lowest 100%, α 1.00 1.00 -3.50
1200 K: E +2.2, F +2.2, S 0.000, C 0.000, lowest 100%, α 1.00 1.00 -3.50
1500 K: E +2.2, F +2.2, S 0.000, C 0.000, lowest 100%, α 1.00 1.00 -3.50
1800 K: E +2.2, F +2.2, S 0.000, C 0.000, lowest 100%, α 1.00 1.00 -3.50

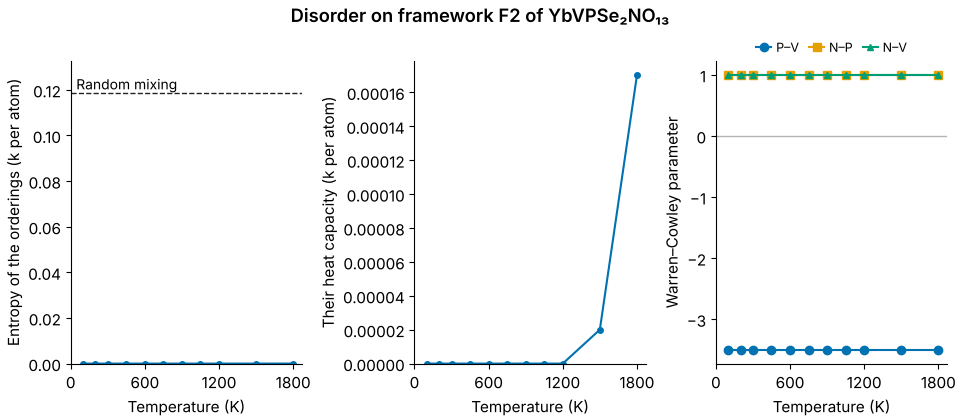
The orderings of framework F2 in equilibrium, without vibrations. Their entropy is 0.000 k per atom at 300 K and 0.000 at 900 K, against 0.118 for random mixing. A negative Warren–Cowley parameter means that unlike neighbours are commoner than by chance.

The lowest ordering of F2:
P1; a 4.704, b 6.868, c 8.301, α 94.5, β 104.6, γ 102.9
Yb 0.688 0.320 0.111
V 0.368 0.859 0.676
P 0.864 0.666 0.865
Se 0.036 0.206 0.720
Se 0.920 0.867 0.208
N 0.263 0.349 0.362
O 0.023 0.375 0.390
O 0.885 0.465 0.924
O 0.114 0.035 0.589
O 0.706 0.637 0.197
O 0.387 0.774 0.499
O 0.243 0.304 0.204
O 0.011 0.711 0.725
O 0.533 0.675 0.811
O 0.495 0.362 0.470
O 0.286 0.200 0.897
O 0.709 0.056 0.762
O 0.038 0.840 0.017
O 0.673 0.004 0.151
Yb has 7 O at 2.19–2.56 Å; V has 5 O at 1.57–1.94 Å, not counting any longer bonds; P has 4 O at 1.51–1.58 Å; Se has 3 O at 1.64–1.81 Å; N has 3 O at 1.21–1.30 Å.
Volume 13.18 Å³/atom. Energy +2.2 meV/atom.

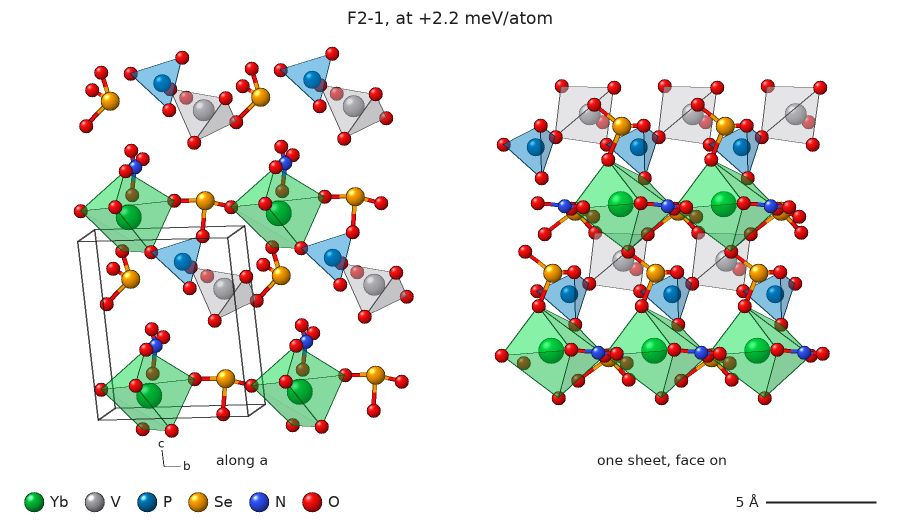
F2-1, at +2.2 meV/atom, seen along a (left) and as one sheet, face on (right), with its conventional cell outlined. Polyhedra are drawn round Yb, V and P.

The special quasirandom structure of F2, relaxed:
P1; a 7.759, b 8.227, c 9.142, α 104.3, β 107.1, γ 100.5
Yb 0.542 0.065 0.851
Yb 0.107 0.129 0.411
V 0.640 0.869 0.336
V 0.200 0.648 0.032
P 0.797 0.360 0.242
P 0.574 0.690 0.569
Se 0.116 0.661 0.362
Se 0.374 0.278 0.168
Se 0.767 0.722 0.924
Se 0.799 0.234 0.609
N 0.380 0.319 0.716
N 0.182 0.760 0.753
O 0.956 0.316 0.351
O 0.814 0.929 0.279
O 0.134 0.559 0.181
O 0.627 0.331 0.300
O 0.426 0.537 0.446
O 0.745 0.270 0.067
O 0.054 0.630 0.676
O 0.711 0.765 0.488
O 0.862 0.567 0.278
O 0.139 0.859 0.353
O 0.003 0.746 0.975
O 0.601 0.055 0.442
O 0.753 0.195 0.762
O 0.488 0.380 0.856
O 0.211 0.888 0.707
O 0.705 0.631 0.708
O 0.971 0.146 0.597
O 0.163 0.462 0.912
O 0.357 0.156 0.641
O 0.445 0.742 0.168
O 0.304 0.772 0.892
O 0.290 0.399 0.639
O 0.756 0.922 0.953
O 0.506 0.835 0.649
O 0.374 0.126 0.013
O 0.279 0.164 0.264
Yb has 7 O at 2.18–2.48 Å; V has 4 or 5 O at 1.57–2.07 Å, not counting any longer bonds; P has 4 O at 1.48–1.62 Å; Se has 3 O at 1.62–1.89 Å; N has 3 O at 1.21–1.31 Å.
Volume 13.68 Å³/atom. Energy +42.6 meV/atom.

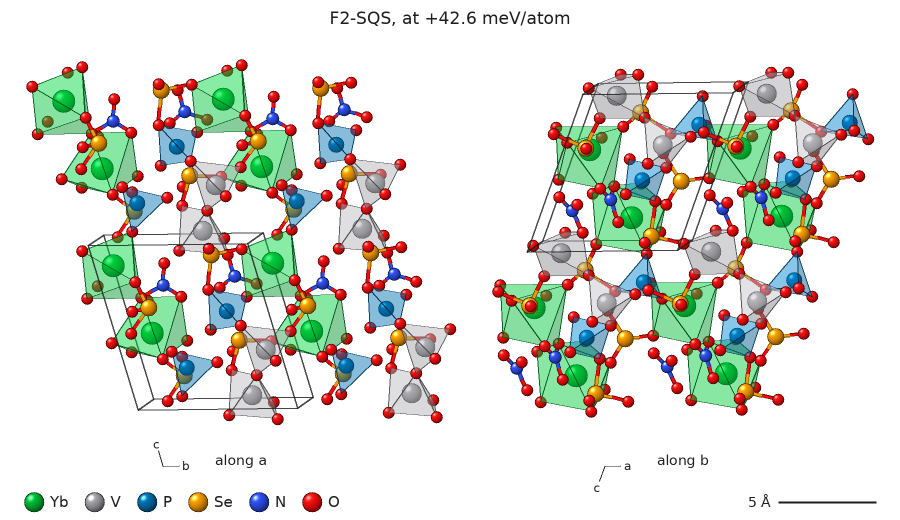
F2-SQS, at +42.6 meV/atom, seen along a (left) and along b (right), with its conventional cell outlined. Polyhedra are drawn round Yb, V and P.

## Framework F3

Framework F3 was taken from state S5. In its cell of 38 atoms, N, P and V share sites, which gives 90 arrangements. With the shared sites taken as alike it has space group P1, and 1 symmetry operations map the cell on itself. Symmetry leaves 90 distinct ones, and all were relaxed. In 31 the atoms left the framework as they relaxed.

At 300 K, kT = 0.02585 eV. For F3, the 10 largest terms g exp(−ΔE/kT), with ΔE in eV for the cell of 38 atoms above its lowest ordering, and g the number of arrangements that an ordering stands for:
1 × exp(−0.0000/0.02585) = 1
1 × exp(−1.4583/0.02585) = 3.176e-25
1 × exp(−1.7328/0.02585) = 7.755e-30
1 × exp(−2.0456/0.02585) = 4.323e-35
1 × exp(−2.1065/0.02585) = 4.097e-36
1 × exp(−2.3037/0.02585) = 1.995e-39
1 × exp(−2.3080/0.02585) = 1.69e-39
1 × exp(−2.5333/0.02585) = 2.765e-43
1 × exp(−2.7662/0.02585) = 3.391e-47
1 × exp(−2.9591/0.02585) = 1.944e-50
The other 52 orderings add 0.
Z = 1, so F = −kT ln Z = 0.0000 eV for the cell, or 0.00 meV/atom. The mean ΔE is 0.0000 eV, so S = ln Z + ⟨ΔE⟩/kT = 0.000 + 0.000 = 0.000 k for the cell, against ln 90 = 4.500 k for a random arrangement.

At 900 K, kT = 0.07756 eV. For F3, the 10 largest terms g exp(−ΔE/kT), with ΔE in eV for the cell of 38 atoms above its lowest ordering, and g the number of arrangements that an ordering stands for:
1 × exp(−0.0000/0.07756) = 1
1 × exp(−1.4583/0.07756) = 6.823e-09
1 × exp(−1.7328/0.07756) = 1.979e-10
1 × exp(−2.0456/0.07756) = 3.51e-12
1 × exp(−2.1065/0.07756) = 1.6e-12
1 × exp(−2.3037/0.07756) = 1.259e-13
1 × exp(−2.3080/0.07756) = 1.191e-13
1 × exp(−2.5333/0.07756) = 6.515e-15
1 × exp(−2.7662/0.07756) = 3.237e-16
1 × exp(−2.9591/0.07756) = 2.689e-17
The other 52 orderings add 0.
Z = 1, so F = −kT ln Z = 0.0000 eV for the cell, or 0.00 meV/atom. The mean ΔE is 0.0000 eV, so S = ln Z + ⟨ΔE⟩/kT = 0.000 + 0.000 = 0.000 k for the cell, against ln 90 = 4.500 k for a random arrangement.

For F3 against temperature: the mean energy and the free energy of the arrangements (meV/atom above the lowest state, without vibrations), their entropy and heat capacity (k per atom), the lowest ordering's share, and the Warren–Cowley parameters of nearest shared sites (N-P, N-V, P-V), which are negative where unlike neighbours are commoner than by chance. Where the atoms' sizes differ much, that shell can miss the longer bonds, and since the parameters are normalised by the overall composition they can then pass their usual bounds. An ordering's symmetry copies count as arrangements here. A random arrangement's entropy is 0.118 k per atom.
100 K: E +3.8, F +3.8, S 0.000, C 0.000, lowest 100%, α 1.00 1.00 -3.50
200 K: E +3.8, F +3.8, S 0.000, C 0.000, lowest 100%, α 1.00 1.00 -3.50
300 K: E +3.8, F +3.8, S 0.000, C 0.000, lowest 100%, α 1.00 1.00 -3.50
450 K: E +3.8, F +3.8, S 0.000, C 0.000, lowest 100%, α 1.00 1.00 -3.50
600 K: E +3.8, F +3.8, S 0.000, C 0.000, lowest 100%, α 1.00 1.00 -3.50
750 K: E +3.8, F +3.8, S 0.000, C 0.000, lowest 100%, α 1.00 1.00 -3.50
900 K: E +3.8, F +3.8, S 0.000, C 0.000, lowest 100%, α 1.00 1.00 -3.50
1050 K: E +3.8, F +3.8, S 0.000, C 0.000, lowest 100%, α 1.00 1.00 -3.50
1200 K: E +3.8, F +3.8, S 0.000, C 0.000, lowest 100%, α 1.00 1.00 -3.50
1500 K: E +3.8, F +3.8, S 0.000, C 0.000, lowest 100%, α 1.00 1.00 -3.50
1800 K: E +3.8, F +3.8, S 0.000, C 0.000, lowest 100%, α 1.00 1.00 -3.50

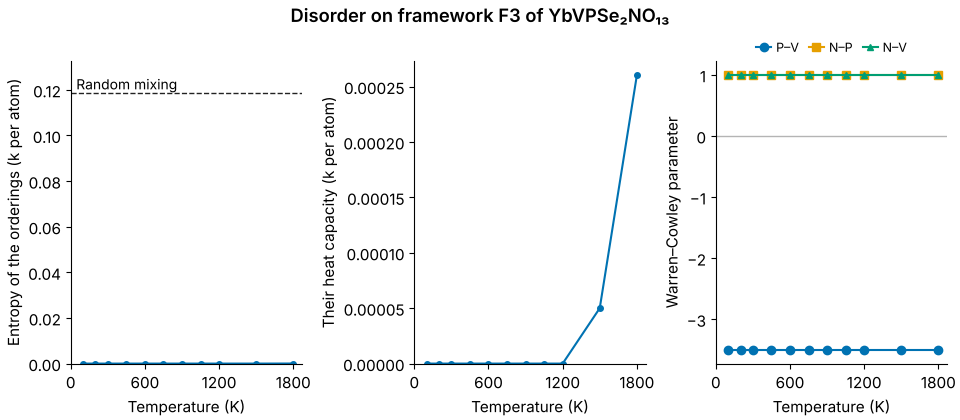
The orderings of framework F3 in equilibrium, without vibrations. Their entropy is 0.000 k per atom at 300 K and 0.000 at 900 K, against 0.118 for random mixing. A negative Warren–Cowley parameter means that unlike neighbours are commoner than by chance.

The lowest ordering of F3:
P1; a 4.950, b 10.393, c 10.854, α 108.0, β 97.2, γ 97.1
Yb 0.683 0.135 0.505
Yb 0.017 0.608 0.057
V 0.940 0.833 0.604
V 0.216 0.204 0.015
P 0.374 0.785 0.415
P 0.685 0.272 0.856
Se 0.736 0.139 0.164
Se 0.799 0.579 0.732
Se 0.509 0.831 0.810
Se 0.489 0.505 0.241
N 0.231 0.285 0.524
N 0.573 0.773 0.094
O 0.298 0.880 0.705
O 0.037 0.344 0.555
O 0.093 0.755 0.453
O 0.476 0.653 0.737
O 0.919 0.979 0.586
O 0.452 0.927 0.412
O 0.809 0.885 0.772
O 0.192 0.154 0.495
O 0.674 0.215 0.710
O 0.592 0.744 0.505
O 0.711 0.159 0.318
O 0.933 0.642 0.628
O 0.462 0.342 0.521
O 0.057 0.225 0.179
O 0.388 0.841 0.118
O 0.389 0.246 0.886
O 0.550 0.264 0.138
O 0.786 0.556 0.206
O 0.803 0.424 0.910
O 0.259 0.445 0.101
O 0.508 0.647 0.023
O 0.356 0.678 0.273
O 0.863 0.193 0.926
O 0.980 0.676 0.879
O 0.225 0.045 0.979
O 0.825 0.820 0.136
Yb has 7 or 8 O at 2.12–2.54 Å (uncounted ones from 2.60); V has 5 or 6 O at 1.58–2.07 Å, not counting any longer bonds; P has 4 O at 1.49–1.59 Å; Se has 3 O at 1.63–1.94 Å; N has 3 O at 1.23–1.28 Å.
Volume 13.65 Å³/atom. Energy +3.8 meV/atom.

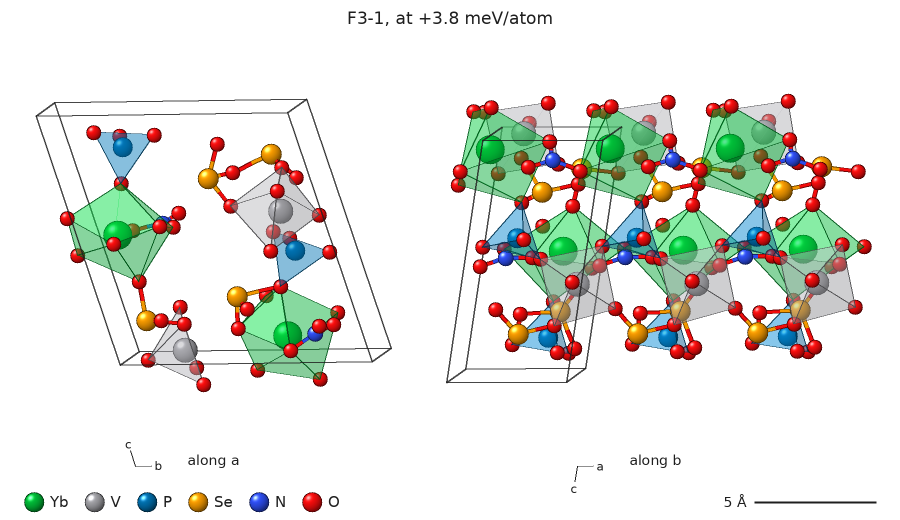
F3-1, at +3.8 meV/atom, seen along a (left) and along b (right), with its conventional cell outlined. Polyhedra are drawn round Yb, V and P.

## Competing phases

348 phases of these elements were relaxed in the same potential. They are known or predicted structures, some with an element swapped. The lowest mixture of them with the composition YbVPSe2NO13, by shares of the atoms, with formation energies in eV per atom:
0.2456 of VN3O10 (P21/c), -0.6483
0.3158 of YbPO4 (I41/amd), -3.2736
0.2807 of V2Se3O11 (P21/c), -1.4560
0.1579 of SeO2 (P42/mbc), -0.7573
The mixture's formation energy is -1.7213 and that of the lowest state of YbVPSe2NO13 is -1.6829 eV per atom, so the crystal lies 38.4 meV/atom above the mixture at 0 K, without zero-point energy. At 0 K in this potential, YbVPSe2NO13 is unstable against decomposition into VN3O10, YbPO4, V2Se3O11 and SeO2. A competing phase that the list lacks would raise that height.

Other phases, with the space group that each started in, its formation energy in eV per atom and its height in meV per atom above that mixture's plane, which isn't unique, as the mixture has fewer phases than elements:
Yb2Se3O12 (P21/c) -1.720, 0
N2 (Pa-3) 0.000, 0
N2 (P42/mnm) 0.000, 0
N2 (R-3c) 0.002, +2
Yb2Se3O12 (R-3c) -1.716, +4
SeO2 (Pmc21) -0.752, +5
SeO2 (Pmc21) -0.751, +7
V2Se2O9 (P21/c) -1.610, +8
YbN3O9 (P21/c) -0.904, +10
V2Se2O9 (Fdd2) -1.603, +15
V2Se2O11 (C2/c) -1.400, +17
N2O5 (P63/mmc) -0.056, +24
NO2 (Im-3) -0.049, +25
VPO5 (Pnma) -2.379, +25
VPO5 (Cc) -2.379, +26
VPO5 (P4/n) -2.378, +27
NO2 (P21/c) -0.046, +28
VSe2O6 (P4cc) -1.381, +34
Yb2P4O13 (C2221) -2.925, +47
VSeO5 (Pnma) -1.459, +51
Yb2Se3O9 (P-1) -2.013, +52
VSe2O6 (P21/c) -1.357, +57
NO2 (Im-3) -0.014, +60
YbP3O9 (R-3) -2.770, +63
YbPO4 (P6422) -3.206, +67
YbP3O9 (Cc) -2.766, +67
YbPO4 (I41/a) -3.205, +69
V2O5 (Pmmn) -2.286, +69
VSeO4 (P21/c) -1.674, +69
YbP3O9 (C2221) -2.761, +72
V2O5 (P21/m) -2.279, +76
Yb2P4O13 (C2/c) -2.896, +76
V2NO5 (C2/m) -1.980, +80
Se2O5 (P21/c) -0.585, +80
VO3 (C2/m) -1.978, +96
V2P2O9 (Pbcn) -2.485, +97
YbP5O14 (C2/c) -2.600, +101
V9PO25 (I-4) -2.260, +104
O2 (P41212) -0.002, +109
O2 (C2/m) -0.001, +111
VP2O7 (P-1) -2.426, +111
V2O5 (Pnma) -2.242, +112
VP2O7 (P21) -2.422, +116
YbP5O14 (P1) -2.584, +117
V3O7 (C2/c) -2.346, +121
V3O7 (I4/mmm) -2.340, +126
VP2O7 (C2/c) -2.409, +128
V4NO11 (Cm) -1.933, +134
V2P5O16 (P2/c) -2.442, +136
V2P3O12 (P21/c) -2.345, +137
V2P3O12 (P-1) -2.344, +138
V3O7 (Pmmn) -2.328, +139
VP3O9 (Cc) -2.467, +142
V2P3O12 (R-3c) -2.340, +143
V4P2O13 (P1) -2.485, +143
VP3O9 (Cc) -2.459, +150
YbSe2O6 (P21/c) -1.588, +150
V2P3O11 (C2/c) -2.475, +156
YbVO4 (I41/amd) -3.058, +157
V5O12 (P1) -2.262, +159
V4O9 (Pnma) -2.368, +159
V3P4O16 (P21/c) -2.403, +159
NO4 (Pna21) 0.074, +163
V3P4O15 (Pnma) -2.509, +164
V4P7O24 (P-1) -2.483, +167
YbVO4 (I41/a) -3.043, +171
V5O12 (P21/c) -2.242, +179
VPO7 (P21/c) -1.715, +180
V5O12 (C2) -2.238, +182
VP4O12 (C2/c) -2.318, +185
V3P6O20 (C2221) -2.435, +186
P2Se2O9 (Cc) -1.486, +186
VP4O12 (Pbcn) -2.315, +189
V6O13 (P21/c) -2.398, +193
VP4O12 (P21) -2.310, +193
V6O13 (C2/m) -2.395, +195
V6O13 (P21/c) -2.395, +195
V6O13 (Fmmm) -2.387, +203
V4P6O21 (Pnma) -2.504, +208
V5O12 (C2) -2.209, +212
VPO4 (Cmcm) -2.571, +217
VPO4 (Pnma) -2.561, +226
P2O5 (Pnma) -2.215, +240
YbN2O6 (Pa-3) -1.041, +242
P2O5 (Fdd2) -2.207, +248
VPO4 (Pnma) -2.528, +260
YbV2P4O14 (P-1) -2.675, +260
YbSeO4 (Cmce) -1.969, +260
P2O5 (P212121) -2.195, +261
Yb2SeO6 (P321) -2.438, +282
YbV2O6 (C2/m) -2.768, +285
VO2 (P21/c) -2.441, +287
P2O5 (R3c) -2.167, +288
YbV2O6 (Pnma) -2.763, +289
VO2 (P42/mnm) -2.433, +296
V5P6O22 (P21/c) -2.497, +296
YbV4O10 (P-1) -2.595, +327
YbP2O6 (Cc) -2.779, +352
V9O17 (P-1) -2.468, +361
V9O17 (P-1) -2.467, +362
V8O15 (P-1) -2.473, +369
VP2O6 (C2/c) -2.428, +379
V7O13 (P-1) -2.475, +384
V6O11 (P-1) -2.483, +399
V6O11 (P-1) -2.482, +400
V7P6O24 (P-1) -2.517, +410
V5O9 (P-1) -2.494, +422
Yb2V2O7 (Fd-3m) -3.059, +438
V6O11 (Cmcm) -2.424, +458
V4O7 (P-1) -2.504, +462
YbV4O9 (P4/n) -2.658, +466
Yb2V2O7 (P-1) -3.010, +486
Yb2V2O7 (C2/m) -3.007, +490
Yb6SeO12 (R-3) -3.123, +491
V3PO7 (R3m) -2.505, +493
P4O9 (R-3c) -2.112, +524
Yb2V3O9 (P1) -2.804, +528
YbV3O7 (Pmmn) -2.698, +534
V3O5 (C2/c) -2.520, +535
V3O5 (C2/c) -2.520, +536
V3O5 (P21/c) -2.519, +536
V5P4O16 (P-1) -2.456, +538
YbVP2O7 (P-1) -2.754, +542
V2P2O7 (P21/c) -2.451, +579
YbV4O8 (P21/c) -2.772, +584
V2P2O7 (C2/m) -2.444, +586
Yb2V3O8 (C2/m) -2.991, +589
Yb2VO5 (C2/c) -3.193, +592
V4P3O12 (I-42d) -2.467, +593
V2PO5 (C2/c) -2.506, +593
V2PO5 (I41/amd) -2.504, +596
YbSeO3 (P21/c) -2.032, +621
YbO2 (C2/m) -3.077, +624
YbV2O5 (Pmmn) -2.781, +639
V5O8 (C2/m) -2.442, +689
YbVO3 (Pnma) -3.141, +694
YbO2 (P-421m) -3.003, +698
Yb3P2O8 (R-3m) -3.145, +713
Yb2O3 (Ia-3) -3.697, +722
Yb3VO6 (R-3) -3.401, +726
V2O3 (C2/c) -2.523, +729
V2O3 (Ia-3) -2.516, +735
Yb2O3 (C2/m) -3.652, +767
V3P2O8 (P21/c) -2.417, +768
PO2 (Pnma) -2.065, +781
Yb9O16 (P-1) -3.191, +797
Yb2O3 (P-3m1) -3.619, +800
V2O3 (C2/m) -2.439, +813
PO2 (C2/c) -2.016, +830
Yb7O12 (R-3) -3.226, +853
Yb5O9 (P-1) -3.088, +870
Yb3V2O7 (Cmc21) -3.156, +956
YbV2O4 (Pnma) -2.812, +1080
Yb3V2O7 (I4/mmm) -3.016, +1096
V3O4 (Fd-3m) -2.373, +1102
V3O4 (Pbcm) -2.349, +1127
Yb3O4 (Pnma) -3.495, +1231
P4SeO7 (P-1) -1.745, +1263
Yb2VO4 (I4/mmm) -3.047, +1263
PNO (I212121) -1.253, +1556
PNO (Cc) -1.248, +1561
PNO (P1) -1.234, +1574
PNO (P32) -1.233, +1576
Yb2SeO2 (P-3m1) -3.187, +1619
Yb2SeO2 (P63/mmc) -3.186, +1621
Yb4Se3O4 (Amm2) -2.879, +1677
P2SeO3 (P21/c) -1.476, +1693
Yb2SeO2 (I4/mmm) -3.112, +1694
P4Se3O6 (P21/c) -1.366, +1717
P2Se2O3 (I-4c2) -1.266, +1743
Yb3SeO3 (C2/m) -3.165, +1838
VO (Pm-3m) -2.126, +1911
Yb3P6N8O6 (P-3) -1.671, +1947
Se (P3221) 0.000, +2049
Se (P3121) 0.000, +2049
Se (P21/c) 0.020, +2069
YbO (Fm-3m) -3.135, +2361
P4N6O (Pnnm) -0.551, +2483
P4N6O (Pc) -0.540, +2493
V4N5 (I4/m) -0.888, +2650
VSe5 (Cmcm) -0.380, +2654
V2Se9 (C2/c) -0.466, +2658
V2Se9 (P-1) -0.466, +2658
Yb2Se2O (Pnma) -2.529, +2665
Yb2Se2O (P21/c) -2.520, +2674
V5N6 (P63/mcm) -0.939, +2680
V8N7O (P3m1) -1.261, +2727
VSe4 (C2/c) -0.487, +2745
VN (P-6m2) -1.175, +2806
Yb3NO2 (Immm) -2.655, +2823
P3N5 (C2/c) -0.290, +2828
P4Se6O3 (P21/m) -0.691, +2839
P3N5 (Imm2) -0.236, +2882
Yb4Se3O2 (C2/m) -2.647, +2897
VSe3 (P21/m) -0.568, +2959
VSe3 (P21/m) -0.551, +2976
Yb2NO (R-3m) -2.419, +3049
YbP2N4 (Cc) -0.833, +3097
Yb3V2N6 (I4/mmm) -1.206, +3209
VSe2 (P-3m1) -0.780, +3240
VSe2 (R3m) -0.772, +3247
VSe2 (P-6m2) -0.772, +3248
Yb3N2O (Immm) -2.180, +3279
VSe2 (C2221) -0.733, +3286
YbSe2 (P4/nmm) -1.586, +3407
YbSe2 (P-4b2) -1.583, +3409
P2Se7 (P-1) -0.031, +3410
YbSe2 (P4/nmm) -1.581, +3411
P2Se7 (P21/c) -0.027, +3415
V5Se8 (C2/m) -0.858, +3465
V4N3 (I4/mmm) -1.018, +3531
V2Se3 (P-1) -0.874, +3540
V2Se3 (P21/m) -0.866, +3548
V2Se3 (R-3) -0.848, +3566
V2Se3 (P-31c) -0.848, +3566
Yb2VN3 (C2/c) -1.297, +3657
V3Se4 (C2/m) -0.907, +3676
Yb2Se3 (Fddd) -1.899, +3683
YbPSe4 (P-1) -0.863, +3702
Yb2Se3 (Pnma) -1.875, +3706
V3Se4 (P63/m) -0.872, +3711
Yb2Se3 (I-42d) -1.833, +3749
V3N2 (R-3c) -1.018, +3759
P2Se5 (P21/c) -0.038, +3801
Yb3Se4 (Pnma) -2.026, +3808
Yb3Se4 (C2/m) -2.013, +3821
P2Se5 (P-1) -0.007, +3832
Yb2PN3 (Cmce) -1.175, +3837
Yb3Se4 (I-43d) -1.996, +3838
Yb3Se4 (C2/m) -1.944, +3890
Yb2Se3 (P21/m) -1.674, +3907
Yb2VSe4 (Fd-3m) -1.460, +3956
VPSe3 (R-3) -0.511, +3974
YbPSe3 (P21/c) -1.037, +4032
VSe (P63/mmc) -0.818, +4188
YbSe (Fm-3m) -2.244, +4221
P4Se7 (P21/c) -0.049, +4278
VSe (Fm-3m) -0.706, +4299
V2N (P-31m) -0.980, +4328
V2N (Pbcn) -0.978, +4330
V9Se8 (P1) -0.782, +4397
P2Se3 (P21/c) -0.079, +4477
P2Se3 (P21/c) -0.053, +4502
P2Se3 (P21/m) -0.047, +4508
Yb3VN3 (Cmcm) -1.255, +4546
Yb4VN4 (P-1) -1.167, +4553
V5Se4 (I4/m) -0.766, +4568
P4Se5 (Pna21) -0.065, +4769
P4Se5 (P21) -0.059, +4774
P4Se5 (P21/m) -0.059, +4775
Yb6PSe5 (C2/m) -2.092, +4895
PSe (P21/c) -0.089, +5093
PSe (C2/c) -0.046, +5136
Yb4PSe3 (P2/c) -2.037, +5211
V2Se (C2/m) -0.567, +5424
V3PN (Cmcm) -0.970, +5470
Yb3PSe2 (C2/m) -1.973, +5536
P4Se3 (Pnma) -0.052, +5577
P4Se3 (Pnma) -0.048, +5582
V5P2N (Pbam) -0.900, +6154
Yb2PSe (R-3m) -1.849, +6182
V5P3N (P63/mcm) -0.872, +6323
V8O (P42/mnm) -0.535, +6554
V8N (P42/mnm) -0.342, +6735
Yb3P2Se (P-3m1) -1.724, +6829
Yb4P2O (I4/mmm) -1.774, +6835
V32N3 (P2/m) -0.258, +7022
V12P7 (P-6) -0.868, +7224
V7P4 (C2/m) -0.863, +7228
V4P3 (Cmcm) -0.880, +7234
V3P2 (P4/m) -0.859, +7244
V4P3 (C2/m) -0.861, +7252
V2P (Pnma) -0.824, +7255
V5P3 (P63/mcm) -0.822, +7273
V2P (Pnnm) -0.802, +7277
V2P (P-62m) -0.798, +7282
VP (P63/mmc) -0.850, +7288
VP (I41md) -0.850, +7288
V5P3 (Pnma) -0.804, +7290
VP (Pnma) -0.841, +7298
Yb5P4Se (I4/m) -1.630, +7341
V3P (P42/n) -0.700, +7350
V5P4 (I4/m) -0.764, +7355
V3P (P42/nbc) -0.695, +7355
V3P (I-4) -0.687, +7363
V3P (Pm-3n) -0.646, +7404
Yb2V12P7 (P-6) -0.896, +7462
Yb6P5Se (C2/m) -1.610, +7466
VP2 (C2/m) -0.644, +7553
VP2 (I4/mcm) -0.532, +7665
V2P5 (Pnma) -0.525, +7689
VP4 (C2/c) -0.398, +7847
VP4 (C2/c) -0.390, +7854
VP4 (C2/m) -0.376, +7869
V (Im-3m) 0.000, +7962
YbP (Fm-3m) -1.502, +8096
YbP2 (P21/c) -0.976, +8194
V (Fm-3m) 0.234, +8196
YbP5 (P21) -0.531, +8212
YbP5 (P21/m) -0.526, +8217
V (P63/mmc) 0.262, +8224
YbP3 (P-1) -0.728, +8228
YbP3 (C2/m) -0.728, +8228
YbP2 (Cc) -0.937, +8233
YbP3 (C2/m) -0.711, +8245
YbP7 (P21/c) -0.379, +8257
YbP (P-62m) -1.309, +8289
Yb5P8 (C2/m) -1.011, +8291
P (Cmce) 0.000, +8315
P (P2/c) 0.006, +8321
P (P-1) 0.009, +8324
YbP2 (Cmcm) -0.839, +8332
Yb3P4 (Fdd2) -1.076, +8339
Yb4P3 (I-43d) -1.368, +8413
P (Pmna) 0.109, +8424
Yb3P2 (I-42d) -1.242, +8612
Yb5P3 (P63/mcm) -1.153, +8765
Yb5P3 (Pnma) -1.145, +8774
Yb (P63/mmc) 0.000, +10880
Yb (Fm-3m) 0.007, +10887
Yb (Im-3m) 0.010, +10890

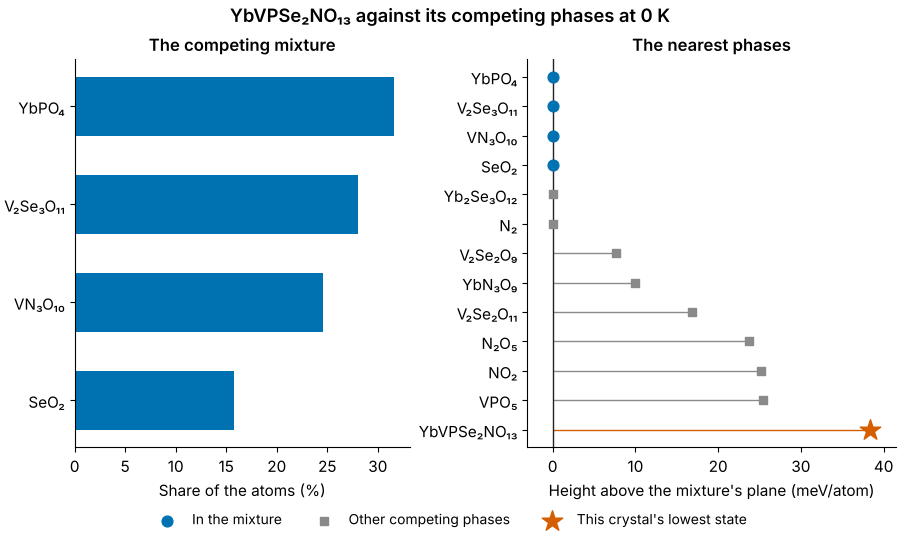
At 0 K the lowest state of YbVPSe2NO13 lies 38.4 meV/atom above the lowest mixture of the competing phases that were tried, which by shares of the atoms is 32% YbPO4, 28% V2Se3O11, 25% VN3O10 and 16% SeO2. On the right, the lowest form of each nearby phase is set against a plane through the mixture's energies. With fewer phases than elements that plane isn't unique, so the other phases' heights depend on its choice.

## The polymorphs against temperature

A polymorph is one ordered structure, or one framework with all its orderings, and states of nearly the same structure count as one. Its free energy is its static energy, with the free energy of its own orderings if it has any, plus harmonic vibrations, which for a framework are interpolated between those of up to three orderings. The symmetry copies of a framework's lowest ordering don't count as entropy in it, though some may remain where its symmetry wasn't found. Polymorphs don't mix: at each temperature the crystal takes the one of lowest free energy. The harmonic estimate flatters floppy frameworks, above all when hot, and knows nothing of melting. Orderings are worked out for only a few frameworks at most, so any other polymorph has no entropy of mixing, and its free energy is an upper bound.

The polymorphs in order of free energy at 300 K, with the space group (at a tolerance of its own, so it can differ from the other tables') and the volume in Å³/atom of the lowest state, and the energy in meV per atom above the products: static, and then the free energy at 100, 300, 600 and 900 K:
F1, P1, 13.77: +38.4; +36.9, +63.6, +105.8, +198.7 (orderings of one framework)
F2, P1, 13.18: +40.6; +39.8, +68.4, +113.6, +209.3 (orderings of one framework)
S18, P1, 14.65: +45.1; +43.4, +69.7, +111.5, +203.9
F3, P1, 13.65: +42.2; +41.3, +70.1, +115.4, +211.3 (orderings of one framework)
S19, P1, 14.58: +45.2; +43.4, +70.1, +112.2, +204.9
S10, P1, 13.90: +43.7; +42.5, +70.4, +114.4, +209.0
S8, P1, 13.84: +43.6; +42.5, +70.6, +114.9, +209.7
S11, P1, 13.88: +43.8; +42.9, +71.5, +116.6, +212.3
S16, P1, 13.76: +44.8; +43.7, +71.8, +116.1, +210.9
S27, P1, 14.25: +46.8; +45.0, +72.5, +115.7, +209.5 (its lowest state is S26)
S20, P1, 13.79: +45.5; +44.5, +72.7, +117.2, +212.2
S22, P1, 14.17: +45.7; +44.8, +72.8, +117.0, +211.7
S24, P1, 13.88: +46.2; +44.9, +73.2, +117.9, +213.1
S39, P1, 14.11: +48.9; +47.1, +73.8, +115.9, +208.6
S47, P1, 14.04: +50.5; +48.1, +74.3, +115.8, +207.8
S43, P1, 15.21: +50.0; +48.3, +75.0, +117.1, +209.7
S15, P1, 12.09: +44.4; +45.0, +75.8, +124.7, +224.1
S78, P1, 14.57: +53.1; +50.5, +76.0, +116.0, +206.7
S99, P1, 14.49: +54.8; +52.2, +77.5, +117.3, +207.7
S139, P1, 14.22: +57.1; +54.4, +79.4, +118.8, +208.7
S160, Pc, 13.27: +58.4; +54.2, +81.8, +123.9, +216.1
S329, P1, 16.81: +65.1; +63.4, +90.1, +132.2, +224.8 (vibrations borrowed from the most alike state)
S638, P1, 13.21: +72.8; +71.3, +99.1, +143.0, +237.4 (vibrations borrowed from the most alike state)

Would YbVPSe2NO13 split into other compounds? At each temperature in K, its lowest polymorph, that polymorph's free energy in meV per atom above the products', so that it splits where this is positive, and the reaction:
0 (static): S1, +38.4; 3 YbVPSe2NO13 → VN3O10 + 3 YbPO4 + V2Se3O11 + 3 SeO2
100: F1, +36.9; 3 YbVPSe2NO13 → VN3O10 + V2Se3O11 + 3 SeO2 + 3 YbPO4
200: F1, +49.9; 4 YbVPSe2NO13 → 2 V2Se3O11 + 2 SeO2 + 4 YbPO4 + 5 O2 (gas) + 2 N2 (gas)
300: F1, +63.6; 4 YbVPSe2NO13 → 2 V2Se3O11 + 2 SeO2 + 4 YbPO4 + 5 O2 (gas) + 2 N2 (gas)
450: F1, +84.3; 4 YbVPSe2NO13 → 2 V2Se3O11 + 2 SeO2 + 4 YbPO4 + 5 O2 (gas) + 2 N2 (gas)
600: F1, +105.8; 4 YbVPSe2NO13 → 2 V2Se3O11 + 4 YbPO4 + 2 SeO2 (gas) + 5 O2 (gas) + 2 N2 (gas)
750: F1, +148.8; 4 YbVPSe2NO13 → 2 V2O5 + 4 YbPO4 + 8 SeO2 (gas) + 5 O2 (gas) + 2 N2 (gas)
900: F1, +198.7; 4 YbVPSe2NO13 → 2 V2O5 + 4 YbPO4 + 8 SeO2 (gas) + 5 O2 (gas) + 2 N2 (gas)

In this potential, at 100 K YbVPSe2NO13 is unstable, and would split into SeO2, V2Se3O11, VN3O10 and YbPO4; at 200, 300 and 450 K it is unstable, and would split into SeO2, V2Se3O11, YbPO4, N2 gas and O2 gas; at 600 K it is unstable, and would split into V2Se3O11, YbPO4, N2 gas, O2 gas and SeO2 gas; at 750 and 900 K it is unstable, and would split into V2O5, YbPO4, N2 gas, O2 gas and SeO2 gas. The products are the lowest mixture of the competing phases at each temperature, as ordered harmonic solids or ideal gases at 1 bar. There are no liquids, so a temperature at which a gas appears is rough. They form no solid solutions, which flatters a hot crystal. Nothing here says how fast it would split. VN3O10, V2Se3O11 and SeO2 had over 1% of imaginary modes in a small supercell, which were counted as real, so the products' free energy is rough.

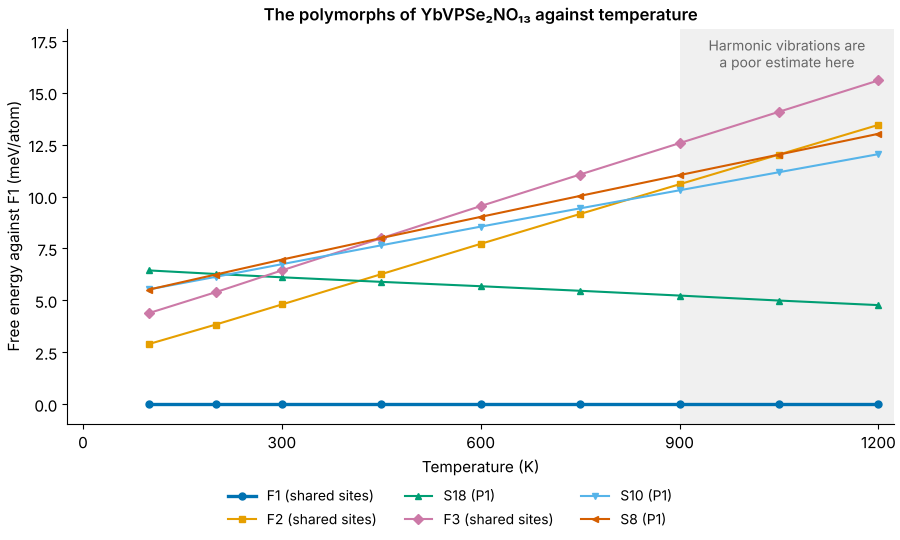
The free energies of the 6 polymorphs that come nearest to the lowest at some temperature up to 900 K, each with harmonic vibrations and any orderings of its own. The lowest is F1 from 100 to 900 K. The next is F2 at 300 K, 4.8 meV/atom higher, and S18 at 900 K, 5.2 meV/atom higher.

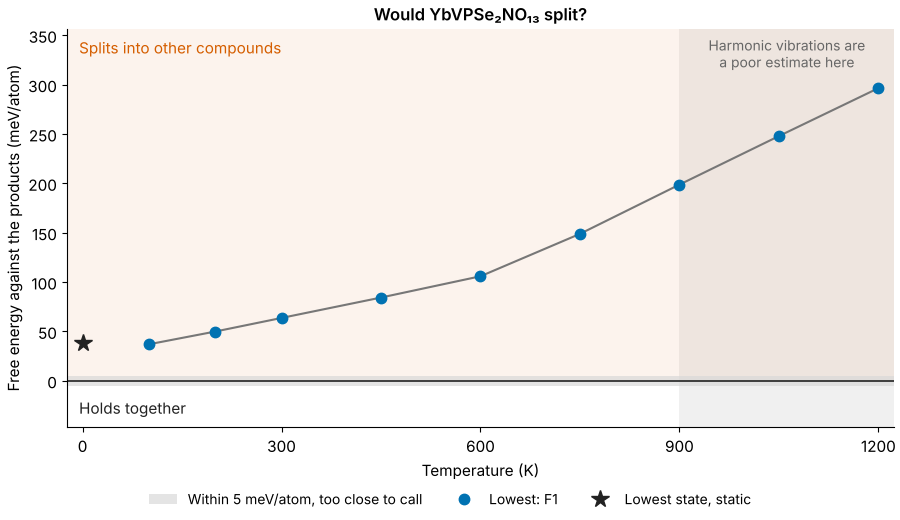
The free energy of the lowest polymorph against the lowest products at each temperature, in the learned potential with harmonic vibrations on both sides. It lies at +63.6 meV/atom at 300 K and +198.7 at 900 K. The products are SeO2, V2Se3O11, YbPO4, N2 gas and O2 gas at 300 K, and V2O5, YbPO4, N2 gas, O2 gas and SeO2 gas at 900 K. They form no solid solutions, and nothing is allowed to melt.
